# Isotope shifts of the vibrations: K7Na7Tl7Ag7Hg8O18, polymorph F1

The nominal charges in K7Na7Tl7Ag7Hg8O18 are K +1, Na +1, Tl +1, Ag +1, Hg +1 and O -2.

The state of this polymorph that was run is F1-1.

The modes are from r²SCAN+rVV10, in our DFT code.

Changing an isotope changes the masses and leaves the force constants alone, so the shifts show which atoms each line belongs to. The dynamical matrix was built again from the force constants that were calculated for the vibrations at Γ, with each of the elements below in turn given another mass, and modes were paired by the overlap of their eigenvectors. A star marks a pair whose squared overlap is under 0.7, where the new mass mixes neighbouring modes and the shift means little. The masses are physical constants.

| Element | Usual mass (amu) | Substituted mass (amu) |
| --- | --- | --- |
| O | 15.999 | 17.999 |
| K | 39.098 | 40.962 |
| Ag | 107.868 | 108.905 |

| cm⁻¹ | Symmetry | O's share (%), and shift with ¹⁸O (cm⁻¹) | K's share (%), and shift with ⁴¹K (cm⁻¹) | Ag's share (%), and shift with ¹⁰⁹Ag (cm⁻¹) |
| --- | --- | --- | --- | --- |
| 21.9 | A | 1, -0.02 | 2, -0.01 | 20, -0.02 |
| 23.6 | A | 2, -0.03 | 4, -0.02 | 15, -0.02 |
| 27.5 | A | 2, -0.04 | 6, -0.04 | 23, -0.03 |
| 29.6 | A | 3, -0.05 | 2, -0.01 | 20, -0.03 |
| 31.0 | A | 2, -0.03 | 4, -0.03 | 21, -0.03 |
| 32.4 | A | 4, -0.08 | 3, -0.02 | 13, -0.02 |
| 34.3 | A | 5, -0.11 | 4, -0.03 | 10, -0.02 |
| 36.4 | A | 3, -0.08 | 9, -0.08 | 20, -0.04 |
| 36.7 | A | 3, -0.07 | 2, -0.02 | 19, -0.03 |
| 38.7 | A | 3, -0.08 | 3, -0.03 | 44, -0.08 |
| 39.9 | A | 3, -0.08 | 4, -0.04 | 14, -0.03 |
| 41.0 | A | 3, -0.09 | 4, -0.04 | 26, -0.05 |
| 42.8 | A | 3, -0.09 | 4, -0.05 | 16, -0.03 |
| 44.3 | A | 4, -0.11 | 2, -0.02 | 31, -0.07 |
| 44.6 | A | 6, -0.17 | 8, -0.09 | 21, -0.04 |
| 46.4 | A | 5, -0.16 | 6, -0.07 | 20, -0.04 |
| 48.2 | A | 4, -0.13 | 6, -0.06 | 17, -0.04 |
| 49.6 | A | 7, -0.21 | 4, -0.05 | 16, -0.04 |
| 50.7 | A | 5, -0.17 | 6, -0.07 | 19, -0.05 |
| 51.5 | A | 4, -0.13 | 6, -0.07 | 33, -0.08 |
| 53.4 | A | 4, -0.14 | 3, -0.04 | 22, -0.06 |
| 54.6 | A | 5, -0.16 | 6, -0.08 | 11, -0.03 |
| 55.0 | A | 3, -0.10 | 7, -0.09 | 26, -0.07 |
| 56.4 | A | 5, -0.19 | 12, -0.17 | 21, -0.06 |
| 57.9 | A | 3, -0.13 | 5, -0.06 | 36, -0.10 |
| 58.1 | A | 3, -0.11 | 4, -0.06 | 39, -0.11 |
| 60.5 | A | 4, -0.16 | 9, -0.13 | 12, -0.03 |
| 62.2 | A | 4, -0.14 | 4, -0.05 | 28, -0.08 |
| 62.7 | A | 4, -0.16 | 4, -0.06 | 23, -0.07 |
| 63.7 | A | 4, -0.14 | 6, -0.08 | 16, -0.05 |
| 64.1 | A | 5, -0.21 | 3, -0.04 | 13, -0.04 |
| 65.0 | A | 4, -0.14 | 11, -0.18 | 31, -0.09 |
| 66.5 | A | 6, -0.25 | 6, -0.10 | 11, -0.04 |
| 66.8 | A | 3, -0.13 | 8, -0.13 | 31, -0.10 |
| 68.6 | A | 4, -0.16 | 10, -0.17 | 35, -0.12 |
| 69.7 | A | 3, -0.15 | 3, -0.05 | 10, -0.03 |
| 71.1 | A | 4, -0.20 | 10, -0.21 | 35, -0.12 |
| 71.4 | A | 5, -0.23 | 8, -0.11 | 21, -0.07 |
| 73.7 | A | 3, -0.15 | 13, -0.27 | 36, -0.13 |
| 73.9 | A | 4, -0.18 | 5, -0.08 | 15, -0.05 |
| 75.5 | A | 3, -0.14 | 25, -0.40 | 29, -0.10 |
| 76.3 | A | 4, -0.17 | 16, -0.28 | 29, -0.10 |
| 77.4 | A | 6, -0.29 | 9, -0.16 | 39, -0.14 |
| 79.9 | A | 2, -0.10 | 32, -0.63 | 15, -0.06 |
| 80.3 | A | 4, -0.19 | 9, -0.12 | 8, -0.03 |
| 83.3 | A | 4, -0.21 | 5, -0.11 | 18, -0.07 |
| 85.2 | A | 4, -0.21 | 8, -0.18 | 45, -0.18 |
| 86.2 | A | 5, -0.28 | 7, -0.16 | 33, -0.13 |
| 87.9 | A | 4, -0.25 | 35, -0.69 | 12, -0.05 |
| 89.5 | A | 5, -0.27 | 14, -0.29 | 42, -0.18 |
| 92.5 | A | 6, -0.34 | 24, -0.63 | 22, -0.10 |
| 93.2 | A | 5, -0.30 | 23, -0.46 | 27, -0.12 |
| 96.2 | A | 7, -0.47 | 33, -0.85 | 22, -0.10 |
| 96.9 | A | 3, -0.19 | 59, -1.18 | 9, -0.04 |
| 98.9 | A | 4, -0.25 | 18, -0.46 | 23, -0.11 |
| 101.1 | A | 7, -0.48 | 36, -1.02 | 23, -0.11 |
| 102.3 | A | 8, -0.51 | 43, -0.90 | 20, -0.10 |
| 103.7 | A | 5, -0.34 | 39, -0.92 | 26, -0.13 |
| 104.1 | A | 7, -0.48 | 36, -0.77 | 20, -0.10 |
| 107.4 | A | 8, -0.56 | 38, -0.96 | 20, -0.10 |
| 109.7 | A | 10, -0.63 | 42, -1.22 | 15, -0.08 |
| 110.4 | A | 11, -0.75 | 46, -1.12 | 18, -0.09 |
| 114.1 | A | 6, -0.51 | 43, -1.15 | 30, -0.16 |
| 115.3 | A | 8, -0.58 | 42, -1.13 | 21, -0.12 |
| 117.7 | A | 7, -0.65 | 37, -1.07 | 32, -0.18 |
| 118.9 | A | 6, -0.51 | 29, -0.74 | 35, -0.19 |
| 122.2 | A | 9, -0.45 | 28, -0.79 | 27, -0.16 |
| 122.8 | A | 31, -2.52 | 12, -0.33 | 16, -0.09 |
| 124.7 | A | 15, -1.06 | 22, -0.63 | 33, -0.19 |
| 128.7 | A | 6, -0.54 | 38, -1.29 | 32, -0.20 |
| 130.8 | A | 16, -1.32 | 30, -0.81 | 22, -0.13 |
| 133.7 | A | 19, -1.72 | 34, -1.09 | 13, -0.09 |
| 135.5 | A | 20, -1.56 | 30, -0.93 | 11, -0.07 |
| 137.2 | A | 14, -1.22 | 21, -0.77 | 16, -0.11 |
| 137.3 | A | 11, -0.91 | 40, -1.43 | 16, -0.11 |
| 138.7 | A | 10, -0.91 | 29, -0.96 | 33, -0.22 |
| 140.3 | A | 15, -1.37 | 20, -0.58 | 40, -0.26 |
| 140.8 | A | 12, -1.00 | 30, -0.90 | 21, -0.14 |
| 143.2 | A | 6, -0.56 | 50, -1.66 | 22, -0.15 |
| 146.6 | A | 25, -2.56 | 23, -0.77 | 5, -0.04 |
| 149.3 | A | 19, -2.42* | 40, -1.63 | 7, -0.05 |
| 151.2 | A | 23, -1.39 | 39, -1.17 | 3, -0.02 |
| 153.4 | A | 13, -1.25 | 28, -1.02* | 12, -0.09 |
| 153.7 | A | 25, -2.19 | 30, -0.98* | 2, -0.01 |
| 155.2 | A | 14, -1.24 | 40, -1.51 | 9, -0.07 |
| 158.4 | A | 11, -1.12 | 57, -1.90 | 4, -0.03 |
| 159.9 | A | 19, -1.83 | 37, -1.35 | 8, -0.06 |
| 165.0 | A | 21, -2.18* | 28, -1.11 | 3, -0.02 |
| 165.7 | A | 25, -2.23* | 24, -0.85 | 4, -0.03 |
| 168.2 | A | 24, -2.42 | 41, -1.51 | 2, -0.01 |
| 169.3 | A | 8, -0.95 | 38, -1.46 | 7, -0.06 |
| 173.3 | A | 28, -2.82 | 37, -1.42 | 3, -0.02 |
| 176.4 | A | 25, -2.56 | 21, -0.77 | 2, -0.01 |
| 180.6 | A | 20, -2.25 | 22, -0.95 | 6, -0.05 |
| 184.3 | A | 17, -3.18* | 10, -0.46 | 39, -0.35 |
| 187.4 | A | 32, -2.81* | 14, -0.60 | 3, -0.03 |
| 188.6 | A | 18, -1.39* | 7, -0.34 | 12, -0.10 |
| 189.4 | A | 26, -3.83* | 16, -0.59 | 5, -0.04 |
| 194.0 | A | 29, -3.19 | 8, -0.39 | 9, -0.08 |
| 197.2 | A | 31, -3.67 | 31, -1.26 | 2, -0.02 |
| 202.2 | A | 37, -5.21* | 7, -0.35 | 2, -0.02 |
| 205.3 | A | 50, -5.54* | 12, -0.53 | 1, -0.01 |
| 212.8 | A | 64, -7.78 | 8, -0.40 | 1, -0.01 |
| 215.7 | A | 33, -2.24* | 1, -0.07 | 2, -0.02 |
| 216.6 | A | 60, -9.15* | 7, -0.35 | 2, -0.02 |
| 218.7 | A | 58, -7.32 | 11, -0.53 | 2, -0.02 |
| 222.5 | A | 42, -6.70* | 6, -0.26 | 3, -0.03 |
| 224.0 | A | 40, -4.75* | 9, -0.47 | 1, -0.01 |
| 229.6 | A | 59, -6.67 | 8, -0.39 | 1, -0.01 |
| 230.8 | A | 69, -9.25 | 7, -0.35 | 1, -0.01 |
| 233.1 | A | 34, -4.67 | 3, -0.17 | 5, -0.05 |
| 238.1 | A | 28, -4.54 | 9, -0.46 | 1, -0.01 |
| 245.5 | A | 66, -9.46 | 3, -0.14 | 2, -0.02 |
| 249.9 | A | 55, -9.29* | 2, -0.13 | 3, -0.03 |
| 252.4 | A | 52, -7.24* | 3, -0.15 | 1, -0.01 |
| 258.6 | A | 71, -8.99* | 6, -0.34 | 0, 0.00 |
| 261.0 | A | 70, -10.15 | 3, -0.19 | 0, -0.01 |
| 266.5 | A | 75, -11.32 | 3, -0.15 | 1, -0.01 |
| 275.9 | A | 72, -11.21 | 1, -0.05 | 1, -0.02 |
| 278.5 | A | 73, -11.01 | 1, -0.06 | 1, -0.01 |
| 284.9 | A | 79, -12.73 | 2, -0.11 | 2, -0.03 |
| 289.0 | A | 71, -11.49 | 1, -0.07 | 1, -0.01 |
| 294.3 | A | 80, -12.63* | 2, -0.17 | 1, -0.01 |
| 294.9 | A | 82, -14.18* | 2, -0.12 | 1, -0.02 |
| 298.7 | A | 84, -14.08 | 0, -0.03 | 2, -0.03 |
| 304.1 | A | 78, -13.74 | 0, -0.03 | 2, -0.02 |
| 306.3 | A | 67, -12.35* | 0, -0.03 | 2, -0.03 |
| 309.2 | A | 77, -12.60* | 0, -0.03 | 4, -0.06 |
| 313.1 | A | 85, -15.24 | 1, -0.05 | 4, -0.06 |
| 316.6 | A | 79, -14.42 | 1, -0.06 | 2, -0.03 |
| 318.2 | A | 78, -13.25 | 0, -0.03 | 1, -0.02 |
| 321.5 | A | 80, -14.17 | 1, -0.04 | 5, -0.08 |
| 330.5 | A | 75, -13.94 | 0, -0.03 | 3, -0.04 |
| 334.9 | A | 81, -15.06 | 0, -0.03 | 3, -0.04 |
| 338.9 | A | 81, -15.25 | 1, -0.06 | 1, -0.02 |
| 343.8 | A | 74, -13.98 | 3, -0.23 | 1, -0.01 |
| 353.2 | A | 85, -17.26 | 0, -0.02 | 2, -0.04 |
| 360.1 | A | 60, -11.76 | 0, -0.02 | 1, -0.01 |
| 366.6 | A | 91, -19.29 | 1, -0.05 | 0, 0.00 |
| 374.0 | A | 89, -19.46 | 0, -0.03 | 0, -0.01 |
| 376.8 | A | 78, -16.08 | 1, -0.05 | 1, -0.01 |
| 386.5 | A | 92, -20.11 | 0, -0.04 | 0, -0.01 |
| 398.1 | A | 87, -19.23 | 0, -0.03 | 0, 0.00 |
| 408.8 | A | 95, -22.02 | 0, -0.05 | 1, -0.02 |
| 419.8 | A | 93, -22.37 | 1, -0.07 | 2, -0.04 |
| 423.3 | A | 91, -22.07 | 1, -0.06 | 6, -0.11 |
| 435.6 | A | 92, -22.93 | 0, -0.02 | 3, -0.06 |
| 446.1 | A | 96, -24.34 | 1, -0.08 | 0, -0.01 |
| 453.2 | A | 93, -23.95 | 0, -0.01 | 1, -0.01 |
| 466.1 | A | 97, -25.80 | 0, -0.01 | 0, -0.01 |
| 471.5 | A | 96, -25.73 | 0, -0.01 | 0, -0.01 |
| 479.9 | A | 96, -26.31 | 0, -0.01 | 0, -0.01 |
| 502.3 | A | 98, -28.25 | 0, -0.01 | 0, 0.00 |
| 511.4 | A | 89, -25.89 | 0, 0.00 | 0, 0.00 |
| 553.1 | A | 98, -30.95 | 0, 0.00 | 0, 0.00 |
| 556.8 | A | 89, -28.10 | 0, 0.00 | 0, 0.00 |
| 590.3 | A | 89, -29.98 | 0, 0.00 | 0, 0.00 |
| 604.4 | A | 100, -34.45 | 0, -0.01 | 0, 0.00 |
| 625.3 | A | 88, -31.23 | 0, -0.01 | 0, 0.00 |

For a small change of mass, or a mode that the element dominates, and unless the mode mixes with a near one of its own symmetry, a shift is close to ω[√(1 − s(1 − m/m′)) − 1], where m and m′ are the two masses and s is the element's share of the kinetic energy. That is exact for a diatomic molecule, and for any mode to first order in the change of mass. For the mode at 604 cm⁻¹ (A) with ¹⁸O that is 604.4 × [√(1 − 0.997 × 0.1111) − 1] = -34.46 cm⁻¹, against -34.45 from the whole matrix. The shifts are harmonic, and leave out the change of volume and the disorder of a mixture of isotopes.

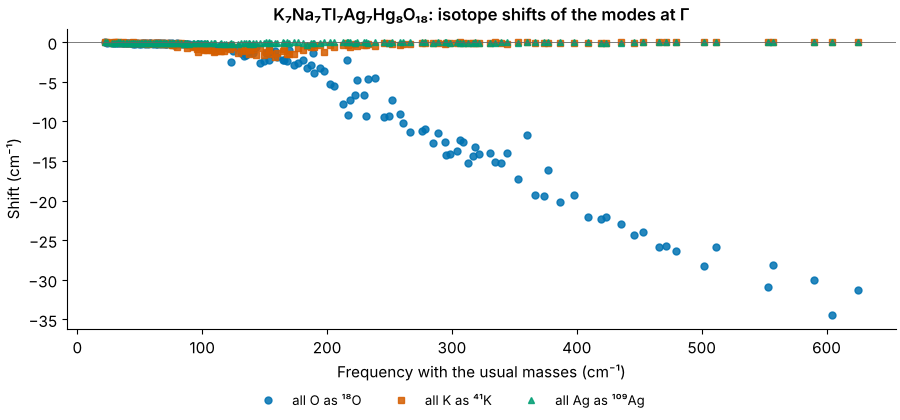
How far each real mode at Γ of polymorph F1 of K7Na7Tl7Ag7Hg8O18 moves when all atoms of one element are given another isotope's mass.
